# The orderings of Y2Si3Se3F30 on framework F3

The nominal charges in Y2Si3Se3F30 are Y +3, Si +4, Se +4 and F -1. This lists ways in which its elements can be arranged on one framework, each relaxed, atoms and cell together. These energies come from a learned interatomic potential, not from DFT, and are for static structures at zero pressure.

Framework F3 was taken from state S26. In its cell of 38 atoms, Si and Se share sites, which gives 20 arrangements. With the shared sites taken as alike it has space group P1, and 1 symmetry operations map the cell on itself. Symmetry leaves 20 distinct ones, and all were relaxed. In 1 the atoms left the framework as they relaxed.

The mean cell, in Å and degrees: a 6.349, b 7.739, c 12.551, α 74.6, β 88.3, γ 79.2
Its other atoms, in fractional coordinates:
Y 0.429 0.936 0.418
Y 0.995 0.310 0.349
F 0.603 0.252 0.052
F 0.634 0.900 0.264
F 0.598 0.893 0.008
F 0.640 0.382 0.325
F 0.128 0.059 0.475
F 0.231 0.411 0.440
F 0.294 0.584 0.127
F 0.793 0.344 0.506
F 0.424 0.599 0.781
F 0.095 0.763 0.976
F 0.969 0.883 0.169
F 0.905 0.998 0.740
F 0.459 0.361 0.603
F 0.923 0.618 0.307
F 0.958 0.140 0.877
F 0.748 0.650 0.850
F 0.311 0.092 0.069
F 0.141 0.194 0.696
F 0.498 0.190 0.889
F 0.463 0.909 0.786
F 0.184 0.832 0.334
F 0.536 0.154 0.489
F 0.502 0.636 0.466
F 0.891 0.087 0.283
F 0.301 0.187 0.294
F 0.790 0.860 0.443
F 0.988 0.433 0.155
F 0.168 0.462 0.981
F 0.519 0.805 0.630
F 0.839 0.402 0.728
The shared sites:
1 0.513 0.391 0.471
2 0.910 0.856 0.301
3 0.543 0.091 0.019
4 0.090 0.596 0.057
5 0.582 0.737 0.751
6 0.913 0.187 0.746

Each line gives the elements on the shared sites in that order, the space group before relaxing if it isn't P1, the number of arrangements that symmetry makes the same as this one, the relaxed volume in Å³/atom, and the energy in meV per atom above the lowest state of Y2Si3Se3F30 that the search found. 

Si Se Si Se Se Si, ×1, 14.98, +47.5
Se Si Se Si Si Se, ×1, 16.02, +70.7
Se Si Se Se Si Si, ×1, 15.36, +50.7
Se Si Se Si Se Si, ×1, 15.61, +61.0
Si Si Si Se Se Se, ×1, 14.53, +2.5
Si Se Si Si Se Se, ×1, 15.30, +51.1
Si Se Si Se Si Se, ×1, 15.26, +60.0
Se Se Se Si Si Si, ×1, 16.48, +61.7, left the framework
Se Si Si Se Si Se, ×1, 15.16, +53.6
Si Si Se Se Se Si, ×1, 14.69, +8.5
Se Si Si Si Se Se, ×1, 15.12, +54.0
Si Se Se Si Se Si, ×1, 15.37, +56.6
Se Se Si Si Si Se, ×1, 16.13, +66.0
Si Se Se Se Si Si, ×1, 15.28, +58.0
Si Se Se Si Si Se, ×1, 15.34, +66.7
Se Se Si Se Si Si, ×1, 16.12, +76.4
Se Se Si Si Se Si, ×1, 15.24, +70.1
Se Si Si Se Se Si, ×1, 15.22, +44.7
Si Si Se Si Se Se, ×1, 14.97, +19.7
Si Si Se Se Si Se, ×1, 15.02, +21.8

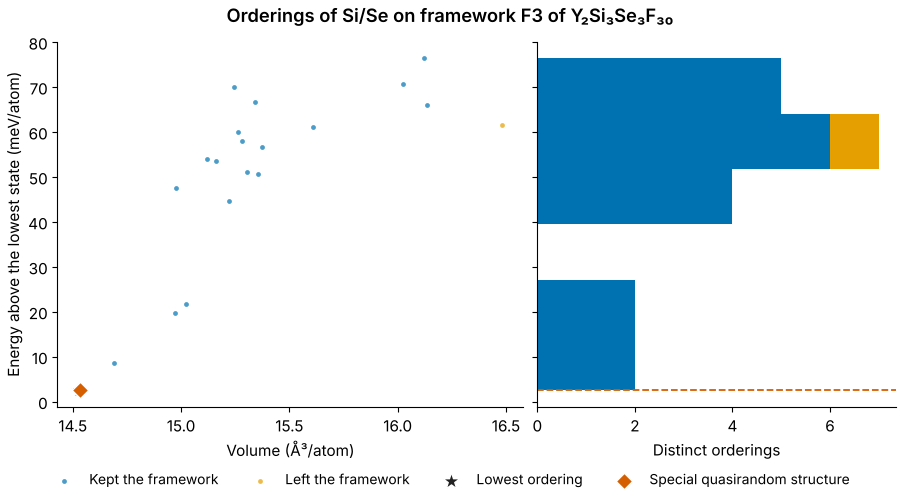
The 20 distinct orderings of Si/Se in the 38-atom cell of framework F3 lie from +2.5 to +76.4 meV/atom once relaxed. The special quasirandom structure lies at +2.5. The mean over all arrangements is +50.1. In 1 the atoms left the framework.
